# Piezoelectricity, polarisation and second harmonics: Ca3Sc2Cr2S3F18, polymorph F1

The nominal charges in Ca3Sc2Cr2S3F18 are Ca +2, Sc +3, Cr +6, S -2 and F -1.

The state of this polymorph that was run is F1-1.

## Strained cells

The point group 1 has no inversion centre, so a strain can polarise the crystal. The relaxed cell was strained in each of the six ways, in both senses, with the atoms held at their fractional places. Each cell gave its polarisation as a Berry phase, its stress and its forces, in r²SCAN+rVV10 with a Hubbard U of 3.11 eV on Cr in our DFT code, on a mesh of 4×3×3 k-points. Shears are engineering strains, and a positive stress is a tension. The phases are along the cell's three vectors, in cycles, and only their changes mean anything. For each cell our DFT code printed the axis, the mesh, and the electronic, ionic and total phases, and returned the stress in GPa, as xx, yy, zz, yz, xz and xy, and the forces in eV/Å:

```
strain xx +1%
b1 4×3×3 -0.13556205 223.91134304 223.77578099
b2 4×3×3 -0.42912115 206.49200250 206.06288135
b3 4×3×3 0.37221560 200.75302091 201.12523651
stress 1.8520 0.5928 0.5642 -0.0755 0.0565 0.0069
F1 0.01737 0.02415 0.02273
F2 -0.00826 -0.02642 0.01503
F3 0.00277 -0.01135 -0.00052
F4 0.00785 0.00127 -0.00386
F5 -0.02983 0.03518 -0.01027
F6 0.06614 0.01752 -0.03420
F7 0.06761 -0.03603 0.01968
F8 -0.05471 -0.07649 0.01758
F9 -0.14435 0.01403 -0.05914
F10 0.00352 0.01533 -0.00200
F11 0.01247 0.01045 -0.02872
F12 -0.03986 -0.02816 -0.02479
F13 -0.00032 -0.00694 -0.00589
F14 0.16177 0.01026 0.02661
F15 -0.01391 -0.00921 -0.04073
F16 0.04928 -0.05544 0.04485
F17 -0.00016 -0.01976 0.02120
F18 0.00015 -0.00082 -0.00125
F19 0.06775 0.01062 0.01503
F20 0.14525 -0.00133 0.03160
F21 -0.14969 -0.00691 -0.04324
F22 -0.16402 -0.03495 -0.03625
F23 0.02483 -0.00559 0.03003
F24 0.06606 -0.03867 0.02498
F25 0.03092 0.05260 0.04586
F26 -0.11214 -0.03859 0.02309
F27 0.15313 0.07254 -0.03646
F28 -0.04565 -0.01113 0.04783
F29 0.02473 0.04469 0.03216
F30 -0.14800 0.06357 -0.06302
F31 -0.02441 0.00096 0.00845
F32 0.00273 0.00835 0.00200
F33 -0.01442 -0.00511 -0.03570
F34 0.01590 0.00112 -0.01255
F35 -0.06378 -0.01312 0.04787
F36 0.00629 -0.01396 -0.00296
S1 -0.07912 0.09957 0.06218
S2 -0.08954 0.11372 -0.01706
S3 0.19464 -0.04561 0.02385
S4 0.20057 -0.03221 -0.03398
S5 -0.11985 -0.07735 -0.02585
S6 -0.11648 -0.07364 -0.01251
Ca1 0.05380 -0.05105 0.05290
Ca2 0.00985 -0.00703 0.00834
Ca3 -0.00276 -0.00481 -0.02024
Ca4 0.01702 0.01544 0.01220
Ca5 -0.00267 -0.02303 0.02171
Ca6 -0.00900 0.00077 -0.02331
Sc1 0.02986 0.00902 0.06035
Sc2 -0.01397 -0.03858 -0.05821
Sc3 -0.05212 0.09554 -0.10399
Sc4 0.01688 0.02339 0.01221
Cr1 0.04154 0.03304 -0.00918
Cr2 0.00505 0.04010 -0.01391
Cr3 0.00094 -0.00109 -0.01822
Cr4 0.00260 -0.01886 0.04762

strain xx -1%
b1 4×3×3 -0.13678076 223.91134304 223.77456228
b2 4×3×3 -0.43158834 206.49200250 206.06041417
b3 4×3×3 0.37194324 200.75302091 201.12496415
stress -2.0010 -0.6351 -0.5947 0.0848 -0.0683 -0.0059
F1 -0.01762 -0.02258 -0.02112
F2 0.00390 0.02715 -0.01509
F3 -0.00252 0.01071 0.00320
F4 -0.00745 -0.00080 0.00379
F5 0.03099 -0.03561 0.01051
F6 -0.06960 -0.01647 0.03856
F7 -0.07196 0.03857 -0.02111
F8 0.06197 0.08232 -0.01933
F9 0.15534 -0.01391 0.06792
F10 -0.00547 -0.01745 0.00356
F11 -0.01349 -0.01427 0.02942
F12 0.04794 0.03179 0.02996
F13 -0.00157 0.00735 0.00543
F14 -0.18387 -0.01369 -0.03051
F15 0.02017 0.00955 0.04024
F16 -0.04494 0.05840 -0.04760
F17 -0.00689 0.02152 -0.01946
F18 0.00416 0.00164 0.00011
F19 -0.07956 -0.00811 -0.01715
F20 -0.16587 -0.00100 -0.03428
F21 0.17299 0.00768 0.04547
F22 0.18886 0.03783 0.04041
F23 -0.02629 0.00330 -0.02872
F24 -0.06875 0.04185 -0.02519
F25 -0.03509 -0.05923 -0.04866
F26 0.11888 0.04310 -0.02485
F27 -0.17614 -0.07675 0.03680
F28 0.04474 0.01006 -0.04924
F29 -0.02852 -0.04766 -0.03670
F30 0.17236 -0.06633 0.06929
F31 0.02253 -0.00204 -0.00935
F32 -0.00369 -0.00753 -0.00165
F33 0.01365 0.00456 0.03519
F34 -0.01274 -0.00135 0.01499
F35 0.06557 0.01267 -0.05246
F36 -0.00703 0.01466 0.00170
S1 0.08551 -0.11021 -0.06345
S2 0.09677 -0.12266 0.01180
S3 -0.21153 0.05839 -0.02750
S4 -0.21538 0.04198 0.03772
S5 0.12884 0.08063 0.02627
S6 0.12536 0.07233 0.01467
Ca1 -0.06000 0.05861 -0.05868
Ca2 -0.00769 0.00585 -0.00921
Ca3 0.00405 0.00248 0.01877
Ca4 -0.01434 -0.01589 -0.01344
Ca5 -0.00138 0.02463 -0.01996
Ca6 0.00498 -0.00627 0.02645
Sc1 -0.03041 -0.00558 -0.06320
Sc2 0.01220 0.04287 0.06314
Sc3 0.05597 -0.10241 0.10955
Sc4 -0.00987 -0.02800 -0.01571
Cr1 -0.03964 -0.03387 0.01000
Cr2 -0.00572 -0.04442 0.01363
Cr3 -0.00436 0.00093 0.01536
Cr4 -0.00820 0.02066 -0.05028

strain yy +1%
b1 4×3×3 -0.13585282 223.91134304 223.77549022
b2 4×3×3 -0.43122411 206.49200250 206.06077839
b3 4×3×3 0.37206032 200.75302091 201.12508123
stress 0.5956 1.6801 0.6047 0.0426 0.0099 0.0138
F1 0.03398 0.12737 0.03378
F2 -0.02838 -0.12059 0.06157
F3 0.02769 -0.23995 -0.02904
F4 0.00329 0.12693 -0.00210
F5 -0.02637 0.00970 -0.00011
F6 0.01675 0.04305 0.01430
F7 0.03801 0.02009 0.02554
F8 -0.01025 -0.04956 0.02174
F9 -0.01684 -0.00767 0.00225
F10 0.01720 0.19453 0.03867
F11 0.00849 -0.03551 -0.05303
F12 -0.00137 -0.01843 0.00999
F13 0.00453 0.07112 0.07942
F14 0.00801 -0.00561 -0.00463
F15 -0.00285 -0.04609 0.00357
F16 0.04631 -0.05884 0.03750
F17 -0.00543 -0.03180 0.00962
F18 0.00813 -0.03361 -0.06920
F19 0.00296 0.00873 -0.00382
F20 -0.00534 0.00272 0.00048
F21 -0.00749 -0.03275 -0.03475
F22 0.00174 -0.04112 -0.00997
F23 -0.03086 -0.06896 0.01551
F24 0.03086 0.09781 0.05920
F25 0.03621 0.04097 0.00416
F26 -0.04870 0.00670 0.00786
F27 -0.02827 0.08044 -0.03110
F28 -0.01170 0.00234 0.04128
F29 -0.03111 0.04830 -0.02713
F30 0.03558 0.06218 -0.03483
F31 -0.02817 -0.20980 0.02182
F32 -0.01095 0.01634 -0.00669
F33 0.00537 -0.00742 -0.01697
F34 -0.00315 -0.03743 -0.03037
F35 -0.00389 -0.00213 0.01864
F36 0.01584 -0.14354 -0.04591
S1 0.00188 0.06166 0.03016
S2 0.01201 0.15211 -0.04314
S3 0.03168 -0.04749 0.02871
S4 0.03340 -0.00718 -0.05566
S5 -0.01927 -0.08346 0.03517
S6 -0.05781 -0.09902 0.00931
Ca1 -0.00971 0.08045 -0.05352
Ca2 0.00607 0.03734 0.00240
Ca3 0.01662 -0.01061 0.02933
Ca4 -0.02109 -0.07988 0.00679
Ca5 -0.03442 0.04451 0.00686
Ca6 -0.03099 -0.03637 -0.04639
Sc1 0.01004 0.15320 0.00255
Sc2 0.04026 -0.04616 0.02392
Sc3 -0.00529 -0.07668 -0.07754
Sc4 0.02946 0.05401 -0.02782
Cr1 0.00295 0.00184 0.01771
Cr2 0.00132 0.05818 -0.00685
Cr3 -0.01335 0.04146 0.04080
Cr4 -0.03339 0.03353 -0.03006

strain yy -1%
b1 4×3×3 -0.13648505 223.91134304 223.77485799
b2 4×3×3 -0.42942272 206.49200250 206.06257978
b3 4×3×3 0.37207948 200.75302091 201.12510039
stress -0.6322 -1.8120 -0.6383 -0.0460 -0.0120 -0.0156
F1 -0.03840 -0.14110 -0.03897
F2 0.03284 0.12887 -0.06837
F3 -0.03284 0.26439 0.03778
F4 -0.00195 -0.14282 -0.00328
F5 0.02795 -0.00740 0.00049
F6 -0.01763 -0.04411 -0.01427
F7 -0.03743 -0.03304 -0.02660
F8 0.01247 0.04952 -0.02408
F9 0.01773 0.00681 -0.00014
F10 -0.02171 -0.22035 -0.04246
F11 -0.00986 0.03674 0.05828
F12 0.00236 0.01762 -0.00842
F13 -0.00682 -0.07089 -0.08173
F14 -0.00632 0.00670 0.00571
F15 0.00330 0.04717 -0.00568
F16 -0.04674 0.06100 -0.04014
F17 0.00223 0.03260 -0.00844
F18 -0.00413 0.04269 0.07634
F19 0.00050 -0.00665 0.00234
F20 0.00634 -0.00453 0.00057
F21 0.00664 0.03922 0.03507
F22 -0.00131 0.04244 0.01067
F23 0.03591 0.07191 -0.01537
F24 -0.03171 -0.11033 -0.06655
F25 -0.03791 -0.04228 -0.00373
F26 0.05120 -0.00864 -0.00681
F27 0.03253 -0.08274 0.03209
F28 0.00836 0.00111 -0.03821
F29 0.03289 -0.04901 0.02868
F30 -0.03808 -0.06368 0.03786
F31 0.03106 0.23804 -0.02254
F32 0.01125 -0.01375 0.00795
F33 -0.00715 0.00755 0.01781
F34 0.00370 0.04032 0.03270
F35 0.00264 0.00132 -0.01875
F36 -0.01700 0.16237 0.05266
S1 -0.00663 -0.05966 -0.02740
S2 -0.02143 -0.15577 0.04002
S3 -0.03484 0.05465 -0.03427
S4 -0.03205 0.01084 0.06107
S5 0.02407 0.08160 -0.03897
S6 0.06888 0.09974 -0.00879
Ca1 0.01199 -0.08641 0.05777
Ca2 -0.00779 -0.03863 -0.00474
Ca3 -0.01725 0.00451 -0.03274
Ca4 0.02412 0.08433 -0.01081
Ca5 0.03289 -0.05201 -0.00479
Ca6 0.03044 0.03149 0.04970
Sc1 -0.00726 -0.16271 -0.00103
Sc2 -0.04785 0.05322 -0.02376
Sc3 0.00800 0.08577 0.08260
Sc4 -0.03077 -0.05773 0.02488
Cr1 -0.00174 -0.00113 -0.01958
Cr2 -0.00147 -0.06717 0.00556
Cr3 0.01309 -0.04617 -0.04597
Cr4 0.03089 -0.03584 0.02871

strain zz +1%
b1 4×3×3 -0.13554723 223.91134304 223.77579581
b2 4×3×3 -0.43051437 206.49200250 206.06148814
b3 4×3×3 0.37207683 200.75302091 201.12509774
stress 0.5628 0.5998 1.8382 -0.0101 -0.0530 -0.0239
F1 0.01125 0.03135 0.01281
F2 -0.00470 -0.07134 0.00387
F3 -0.01445 -0.00916 0.06270
F4 0.01290 -0.02613 -0.06843
F5 -0.05157 -0.00595 0.09867
F6 0.05727 0.04201 -0.01466
F7 0.00692 0.01048 0.03513
F8 -0.01736 -0.01061 0.01412
F9 -0.05590 -0.00338 0.00711
F10 -0.00044 -0.01184 0.01167
F11 -0.00771 -0.04843 -0.13065
F12 -0.02584 -0.00632 -0.08757
F13 0.02101 0.08138 0.16429
F14 0.00966 -0.00526 -0.00182
F15 0.01260 -0.01099 -0.12671
F16 0.03838 -0.03358 0.05018
F17 -0.03916 -0.06171 0.08803
F18 0.00663 0.02353 -0.05112
F19 0.02278 -0.02010 0.04148
F20 0.00437 -0.01170 0.02199
F21 -0.01454 -0.00585 -0.02868
F22 -0.01846 -0.01480 -0.02035
F23 0.01599 -0.02558 0.03471
F24 0.01326 -0.00244 0.03810
F25 -0.03293 0.01592 0.10414
F26 -0.03570 0.00392 0.02354
F27 -0.02102 0.03304 -0.03613
F28 -0.06132 0.02542 0.07651
F29 0.02645 0.01080 0.03645
F30 0.02297 0.03431 -0.04944
F31 -0.01571 -0.00449 0.02181
F32 -0.00230 0.08572 -0.04645
F33 -0.01424 -0.02948 -0.13974
F34 0.03966 0.02105 -0.17398
F35 -0.04700 -0.00563 0.10796
F36 0.00166 -0.02496 -0.02033
S1 0.01596 0.07757 0.11091
S2 -0.00070 0.08398 -0.04421
S3 -0.00421 -0.03792 0.26211
S4 -0.01054 0.05822 -0.24365
S5 -0.01649 -0.13035 0.13521
S6 0.01963 -0.05396 -0.25035
Ca1 0.02258 0.00159 -0.03201
Ca2 -0.00371 0.02402 -0.04730
Ca3 -0.01756 0.01865 -0.00099
Ca4 -0.00885 -0.01101 0.00489
Ca5 -0.02818 -0.00038 -0.05628
Ca6 0.04455 -0.00167 0.05636
Sc1 0.03468 0.05021 -0.03182
Sc2 0.03073 0.05762 -0.03788
Sc3 0.02654 -0.05550 0.04097
Sc4 0.03394 -0.03791 0.05615
Cr1 0.01362 0.01438 0.10473
Cr2 0.00570 -0.01476 -0.00035
Cr3 -0.00564 0.02759 -0.00016
Cr4 0.00474 -0.03956 -0.08554

strain zz -1%
b1 4×3×3 -0.13688915 223.91134304 223.77445389
b2 4×3×3 -0.43014658 206.49200250 206.06185592
b3 4×3×3 0.37206130 200.75302091 201.12508222
stress -0.5962 -0.6434 -1.9814 0.0143 0.0618 0.0244
F1 -0.01432 -0.03290 -0.00989
F2 0.00701 0.07415 0.00064
F3 0.01634 0.00550 -0.06687
F4 -0.01367 0.03293 0.07536
F5 0.05717 0.01097 -0.11506
F6 -0.06332 -0.04469 0.01815
F7 -0.00711 -0.01243 -0.03659
F8 0.01622 0.01030 -0.00972
F9 0.05790 0.00677 -0.01029
F10 -0.00102 0.01104 -0.00922
F11 0.00879 0.05380 0.14021
F12 0.02784 0.00481 0.09483
F13 -0.02395 -0.08986 -0.17778
F14 -0.01025 0.00422 0.00316
F15 -0.01828 0.01072 0.13900
F16 -0.03858 0.03537 -0.05331
F17 0.04557 0.06813 -0.09294
F18 -0.00267 -0.02390 0.05239
F19 -0.02024 0.02495 -0.04818
F20 -0.00207 0.01232 -0.02229
F21 0.01647 0.00746 0.02718
F22 0.01896 0.01540 0.02389
F23 -0.02031 0.02064 -0.03651
F24 -0.01278 0.00297 -0.03847
F25 0.03761 -0.01650 -0.11089
F26 0.03541 -0.00593 -0.02641
F27 0.02317 -0.03318 0.03588
F28 0.06486 -0.02669 -0.07864
F29 -0.02793 -0.00976 -0.03894
F30 -0.02417 -0.03541 0.05182
F31 0.01348 0.00405 -0.02467
F32 0.00206 -0.09629 0.04913
F33 0.01723 0.03766 0.15327
F34 -0.04628 -0.02526 0.19579
F35 0.05268 0.00695 -0.11419
F36 -0.00293 0.02629 0.01896
S1 -0.02164 -0.08073 -0.10880
S2 -0.00491 -0.08419 0.03928
S3 0.00577 0.04624 -0.30146
S4 0.01590 -0.06535 0.27006
S5 0.01946 0.14163 -0.15595
S6 -0.01884 0.04921 0.28620
Ca1 -0.02359 0.00132 0.03564
Ca2 0.00307 -0.02510 0.04833
Ca3 0.01956 -0.02109 -0.00011
Ca4 0.01161 0.01064 -0.00667
Ca5 0.02683 -0.00401 0.06457
Ca6 -0.05043 -0.00333 -0.06159
Sc1 -0.03630 -0.05554 0.03733
Sc2 -0.03404 -0.06129 0.04066
Sc3 -0.02766 0.05991 -0.04952
Sc4 -0.03155 0.04521 -0.06585
Cr1 -0.01076 -0.01521 -0.11397
Cr2 -0.00659 0.01156 -0.00080
Cr3 0.00383 -0.02831 -0.00526
Cr4 -0.00841 0.04381 0.08907

strain yz +2%
b1 4×3×3 -0.13450803 223.91134304 223.77683500
b2 4×3×3 -0.42991104 206.49200250 206.06209146
b3 4×3×3 0.37376247 200.75302091 201.12678339
stress -0.1743 0.0534 -0.0608 1.1263 -0.1076 0.0413
F1 0.01508 0.03833 0.04085
F2 0.05249 0.13125 -0.12722
F3 0.00032 -0.10184 -0.02335
F4 0.01500 0.03398 -0.05127
F5 0.05703 0.02064 -0.04874
F6 0.00737 0.03211 0.05011
F7 -0.06474 0.06778 -0.00714
F8 0.06058 0.06086 -0.02848
F9 0.01301 -0.01951 -0.02212
F10 0.00082 0.06630 -0.01488
F11 -0.02305 -0.10891 -0.09379
F12 -0.02979 0.00592 -0.01661
F13 0.00610 0.14550 0.16322
F14 0.00886 -0.01654 -0.00501
F15 0.01297 0.01583 -0.02150
F16 -0.08306 0.07678 -0.06704
F17 0.01912 0.04808 -0.10386
F18 0.00716 -0.12475 0.05871
F19 0.05904 -0.00477 -0.06034
F20 0.00390 0.01286 -0.01927
F21 0.02926 -0.05468 -0.00623
F22 -0.01241 -0.01358 -0.03446
F23 -0.05011 -0.00498 -0.01433
F24 -0.01665 0.09976 0.01786
F25 -0.02058 0.01369 0.01665
F26 0.02928 -0.00131 -0.00027
F27 0.06140 -0.07511 0.06851
F28 0.00255 0.04779 0.03715
F29 0.01385 -0.03594 0.01421
F30 -0.07672 -0.08211 0.07377
F31 -0.01368 0.02819 -0.02646
F32 0.00201 -0.03926 0.17450
F33 0.00327 -0.04000 -0.06592
F34 -0.04878 -0.04660 0.05563
F35 0.01196 0.01028 0.01842
F36 0.01090 -0.09276 -0.06381
S1 0.01005 0.05228 0.11433
S2 -0.01281 -0.09196 0.13617
S3 0.03850 0.03334 -0.10178
S4 0.01087 -0.07144 0.11004
S5 -0.09196 0.06687 -0.21694
S6 0.04767 0.03050 -0.05080
Ca1 -0.00009 -0.08305 0.01648
Ca2 0.06618 0.03679 0.03123
Ca3 -0.05157 0.04128 0.06064
Ca4 0.02482 0.01778 -0.03954
Ca5 -0.03523 0.01322 0.01454
Ca6 -0.02594 -0.12065 0.02815
Sc1 -0.02315 0.03377 0.10137
Sc2 -0.10420 0.00761 0.13175
Sc3 0.02340 -0.09650 -0.11646
Sc4 0.00879 -0.04044 -0.12105
Cr1 -0.02651 0.05027 0.06663
Cr2 0.00560 -0.03783 0.04261
Cr3 -0.00091 0.08332 0.01713
Cr4 0.07297 -0.01842 -0.09204

strain yz -2%
b1 4×3×3 -0.13775769 223.91134304 223.77358535
b2 4×3×3 -0.43079916 206.49200250 206.06120335
b3 4×3×3 0.37029510 200.75302091 201.12331601
stress 0.1459 -0.1234 -0.0128 -1.1363 0.1097 -0.0440
F1 -0.02036 -0.04543 -0.04044
F2 -0.04532 -0.11652 0.11825
F3 0.00111 0.10858 0.01922
F4 -0.01615 -0.03843 0.06092
F5 -0.05101 -0.02203 0.04972
F6 -0.00802 -0.04100 -0.06048
F7 0.06126 -0.06623 0.00539
F8 -0.05811 -0.06176 0.02188
F9 -0.01292 0.02022 0.01672
F10 -0.00215 -0.06000 0.01321
F11 0.02302 0.12079 0.11235
F12 0.02848 -0.00828 0.01888
F13 -0.00830 -0.15356 -0.18270
F14 -0.00899 0.01378 0.00687
F15 -0.01668 -0.01136 0.01416
F16 0.07930 -0.07294 0.06339
F17 -0.02044 -0.04753 0.10035
F18 -0.00287 0.11324 -0.05516
F19 -0.05536 0.00762 0.05530
F20 -0.00300 -0.01362 0.01835
F21 -0.02692 0.05312 0.00933
F22 0.01097 0.01639 0.03351
F23 0.04956 0.00060 0.00878
F24 0.01783 -0.10663 -0.01895
F25 0.02186 -0.01536 -0.01677
F26 -0.02744 -0.00733 0.00546
F27 -0.05584 0.07040 -0.06767
F28 -0.00401 -0.04692 -0.03513
F29 -0.01260 0.03624 -0.01258
F30 0.07083 0.07755 -0.06864
F31 0.01116 -0.02614 0.02327
F32 -0.00329 0.03677 -0.17126
F33 -0.00207 0.04511 0.07638
F34 0.04452 0.05105 -0.05372
F35 -0.01103 -0.00616 -0.01454
F36 -0.01304 0.10399 0.06285
S1 -0.01919 -0.05567 -0.11552
S2 0.00493 0.08897 -0.13667
S3 -0.04035 -0.02395 0.09631
S4 -0.00692 0.06858 -0.09106
S5 0.10069 -0.05785 0.20408
S6 -0.04076 -0.03459 0.05010
Ca1 -0.00371 0.07343 -0.01413
Ca2 -0.06319 -0.04394 -0.03219
Ca3 0.05676 -0.05029 -0.06343
Ca4 -0.01909 -0.00744 0.04229
Ca5 0.03323 -0.00917 -0.01246
Ca6 0.02728 0.11943 -0.01022
Sc1 0.01782 -0.04141 -0.11270
Sc2 0.09399 -0.01290 -0.12326
Sc3 -0.01871 0.10917 0.10728
Sc4 -0.00401 0.04700 0.12566
Cr1 0.02947 -0.04895 -0.06765
Cr2 -0.00780 0.03736 -0.03556
Cr3 0.00075 -0.08551 -0.02181
Cr4 -0.07499 0.01949 0.09443

strain xz +2%
b1 4×3×3 -0.13564420 223.91134304 223.77569884
b2 4×3×3 -0.42835243 206.49200250 206.06365008
b3 4×3×3 0.37136109 200.75302091 201.12438200
stress 0.0914 0.0059 -0.1422 -0.1076 1.0708 -0.1725
F1 0.01957 0.00137 0.01063
F2 0.01107 0.03355 0.00050
F3 -0.02151 0.00407 -0.02029
F4 0.00347 0.00528 0.01543
F5 0.00085 0.04055 -0.09004
F6 -0.10837 -0.01242 0.12450
F7 0.05705 -0.04714 0.03430
F8 0.06263 0.07854 -0.01365
F9 -0.12333 0.00676 -0.10280
F10 -0.00969 -0.01371 -0.00086
F11 -0.05235 -0.01155 -0.00193
F12 -0.03073 -0.02015 -0.04095
F13 0.01440 0.01700 0.04470
F14 0.06368 0.01604 0.02004
F15 -0.06315 0.00338 0.04197
F16 0.08245 -0.07384 0.05998
F17 0.05001 0.01613 -0.08753
F18 0.01305 -0.00405 0.01359
F19 0.03599 0.03350 0.02745
F20 0.06306 0.00506 0.02476
F21 -0.08522 0.03860 -0.02485
F22 -0.06697 -0.01013 -0.05410
F23 0.02648 -0.05412 0.03742
F24 0.05650 -0.03242 0.02148
F25 0.07878 -0.02864 -0.11017
F26 0.04545 0.01611 -0.06786
F27 -0.05734 0.06312 -0.02316
F28 0.09340 -0.00972 -0.11857
F29 0.05906 0.02897 0.05642
F30 -0.09882 -0.06555 0.03434
F31 0.00395 -0.00572 -0.02063
F32 -0.01512 0.00046 0.01878
F33 -0.03260 0.01259 -0.01669
F34 -0.04151 -0.03832 0.10286
F35 0.09661 0.02988 -0.08344
F36 -0.00831 0.00507 -0.00108
S1 0.15827 0.00889 -0.00437
S2 -0.06865 -0.00927 -0.01213
S3 0.06002 0.04576 -0.01888
S4 -0.07762 0.01353 -0.03769
S5 -0.05069 -0.10142 -0.00038
S6 -0.02686 0.04389 0.07335
Ca1 0.11780 0.02811 0.04531
Ca2 -0.00049 0.00446 0.00174
Ca3 -0.01164 -0.03824 -0.05401
Ca4 -0.00753 0.01034 0.01606
Ca5 0.03005 -0.01925 -0.02571
Ca6 -0.02281 0.01438 0.07035
Sc1 0.11133 -0.01604 0.04751
Sc2 -0.10692 -0.06320 0.05577
Sc3 -0.18814 0.03499 0.03848
Sc4 0.01226 -0.01553 0.03568
Cr1 0.02017 -0.00039 0.01782
Cr2 -0.05830 0.03627 -0.00900
Cr3 -0.02787 -0.01564 -0.02214
Cr4 0.01533 0.00979 -0.02837

strain xz -2%
b1 4×3×3 -0.13655059 223.91134304 223.77479244
b2 4×3×3 -0.43231163 206.49200250 206.05969087
b3 4×3×3 0.37274545 200.75302091 201.12576636
stress -0.1574 -0.0381 0.0873 0.1096 -1.0670 0.1687
F1 -0.02243 -0.00354 -0.00875
F2 -0.01108 -0.03148 0.00008
F3 0.02284 -0.00758 0.01819
F4 -0.00329 -0.00282 -0.01412
F5 0.00173 -0.04156 0.09609
F6 0.09637 0.01288 -0.10538
F7 -0.05798 0.04741 -0.03633
F8 -0.06037 -0.06976 0.01646
F9 0.14391 -0.00672 0.11635
F10 0.00788 0.01131 0.00322
F11 0.05520 0.00844 0.00359
F12 0.03523 0.02235 0.04556
F13 -0.01781 -0.01492 -0.04366
F14 -0.06496 -0.01757 -0.01639
F15 0.06404 -0.00454 -0.03732
F16 -0.08729 0.08143 -0.06490
F17 -0.05402 -0.01351 0.08361
F18 -0.00868 0.00441 -0.01582
F19 -0.03285 -0.02947 -0.03253
F20 -0.05836 -0.00485 -0.02120
F21 0.08808 -0.03717 0.02549
F22 0.06616 0.01259 0.05503
F23 -0.03406 0.05013 -0.03982
F24 -0.05526 0.03492 -0.02336
F25 -0.06326 0.02738 0.09344
F26 -0.04568 -0.01461 0.06583
F27 0.06206 -0.06734 0.02659
F28 -0.08096 0.00939 0.10689
F29 -0.07066 -0.02957 -0.06502
F30 0.09303 0.05895 -0.02698
F31 -0.00741 0.00654 0.01818
F32 0.01462 -0.00020 -0.01818
F33 0.03665 -0.01261 0.01554
F34 0.04055 0.03705 -0.09292
F35 -0.08583 -0.02981 0.06831
F36 0.00540 -0.00753 -0.00181
S1 -0.16867 -0.02012 -0.00157
S2 0.06087 0.00589 0.00830
S3 -0.06347 -0.03683 0.01283
S4 0.08074 -0.00959 0.04319
S5 0.06537 0.11025 0.00353
S6 0.03295 -0.04599 -0.06694
Ca1 -0.11599 -0.02349 -0.04697
Ca2 -0.00152 0.00186 0.00424
Ca3 0.01731 0.03101 0.05268
Ca4 0.00222 -0.00755 -0.01902
Ca5 -0.03400 0.02256 0.02791
Ca6 0.02403 -0.02132 -0.06568
Sc1 -0.11591 0.01544 -0.04833
Sc2 0.10479 0.05893 -0.05362
Sc3 0.19075 -0.03942 -0.03611
Sc4 -0.02674 0.01751 -0.02918
Cr1 -0.02845 -0.00385 -0.02991
Cr2 0.05795 -0.03877 0.00764
Cr3 0.02799 0.01570 0.01847
Cr4 -0.02159 -0.01031 0.02456

strain xy +2%
b1 4×3×3 -0.13080961 223.91134304 223.78053342
b2 4×3×3 -0.43070454 206.49200250 206.06129796
b3 4×3×3 0.37335166 200.75302091 201.12637257
stress -0.0227 -0.0057 -0.0611 0.0458 -0.1748 1.1058
F1 0.00713 0.09215 0.03333
F2 -0.01706 -0.05199 0.04163
F3 -0.02466 0.06305 -0.01092
F4 0.01356 -0.00361 0.01017
F5 0.06987 -0.05765 0.06680
F6 0.02067 0.03349 -0.00557
F7 -0.11027 0.06907 -0.05015
F8 -0.14202 -0.04002 0.05216
F9 0.02589 -0.04911 0.00890
F10 0.04273 0.04329 -0.00080
F11 0.02075 0.00969 -0.02320
F12 -0.03463 -0.01297 -0.00598
F13 -0.00222 0.00489 0.01335
F14 0.01109 -0.00173 0.02182
F15 -0.01592 -0.00072 -0.00158
F16 -0.10448 0.09287 -0.08220
F17 -0.03847 -0.00859 0.01898
F18 -0.02653 0.04489 0.00043
F19 0.02000 0.01034 0.05025
F20 0.02586 0.01884 0.00829
F21 -0.02356 -0.01732 0.04424
F22 -0.07812 0.00702 -0.01763
F23 0.00124 -0.02686 -0.01656
F24 -0.05316 0.04883 -0.03255
F25 0.07933 0.03451 -0.00332
F26 -0.07233 -0.08918 0.01669
F27 0.13178 -0.07910 0.06195
F28 -0.01603 -0.00804 -0.00442
F29 0.07976 -0.03481 0.01881
F30 0.08995 0.06430 -0.06545
F31 -0.00158 -0.06174 -0.01293
F32 0.01612 -0.01868 -0.00542
F33 -0.00576 0.00025 -0.01134
F34 0.01821 0.00265 -0.05188
F35 -0.02316 -0.01817 0.03304
F36 -0.02940 0.02801 0.00256
S1 0.19168 0.01374 0.02895
S2 0.23931 0.02201 -0.02988
S3 -0.10386 0.07848 0.02608
S4 -0.07128 0.06948 0.02141
S5 -0.14945 -0.05222 -0.11606
S6 -0.14630 -0.12340 0.06169
Ca1 -0.13124 -0.00265 0.03778
Ca2 0.02189 0.03401 0.01694
Ca3 -0.04721 0.03437 -0.01286
Ca4 0.04937 -0.04398 0.02607
Ca5 -0.06631 -0.05459 -0.03462
Ca6 -0.01987 -0.06919 -0.00732
Sc1 0.00255 0.02354 -0.00349
Sc2 -0.05969 0.07835 -0.08201
Sc3 0.20707 -0.07666 -0.02558
Sc4 0.06900 0.03113 -0.06397
Cr1 0.09663 -0.00090 -0.02267
Cr2 0.10378 0.00796 0.01621
Cr3 -0.03826 -0.02657 0.01110
Cr4 -0.00209 -0.03077 0.05067

strain xy -2%
b1 4×3×3 -0.14219600 223.91134304 223.76914704
b2 4×3×3 -0.43009090 206.49200250 206.06191161
b3 4×3×3 0.37078673 200.75302091 201.12380764
stress -0.0486 -0.0651 0.0355 -0.0396 0.1668 -1.1161
F1 -0.00723 -0.09472 -0.03446
F2 0.01905 0.05528 -0.04507
F3 0.02460 -0.06101 0.01619
F4 -0.01330 0.00409 -0.01133
F5 -0.06676 0.05187 -0.06363
F6 -0.01994 -0.03210 0.00774
F7 0.09965 -0.05910 0.04220
F8 0.15135 0.05146 -0.05674
F9 -0.02655 0.04840 -0.00671
F10 -0.04364 -0.04671 0.00314
F11 -0.02614 -0.01446 0.02594
F12 0.03275 0.01363 0.00652
F13 0.00124 -0.00658 -0.01480
F14 -0.00655 0.00459 -0.01958
F15 0.01732 0.00161 -0.00128
F16 0.09668 -0.08591 0.07307
F17 0.03269 0.00951 -0.01693
F18 0.03114 -0.04140 -0.00053
F19 -0.01690 -0.01423 -0.04829
F20 -0.02525 -0.01837 -0.00816
F21 0.02519 0.02669 -0.04347
F22 0.07622 -0.00321 0.01697
F23 0.00465 0.03205 0.01230
F24 0.04641 -0.03892 0.02749
F25 -0.09242 -0.04306 0.00460
F26 0.08466 0.09961 -0.02199
F27 -0.11820 0.06710 -0.05558
F28 0.00811 0.00494 0.00707
F29 -0.06860 0.02982 -0.01616
F30 -0.10011 -0.07537 0.07485
F31 0.00598 0.05535 0.01141
F32 -0.01776 0.02118 0.00283
F33 0.00222 -0.00029 0.01280
F34 -0.01533 0.00060 0.05226
F35 0.01870 0.01221 -0.03554
F36 0.03024 -0.03149 -0.00320
S1 -0.19061 -0.02664 -0.03484
S2 -0.24279 -0.04288 0.03136
S3 0.08832 -0.06607 -0.03038
S4 0.05847 -0.06135 -0.01792
S5 0.16326 0.05853 0.11908
S6 0.16492 0.13555 -0.06351
Ca1 0.13816 0.01203 -0.04002
Ca2 -0.03204 -0.03795 -0.01835
Ca3 0.05013 -0.02749 0.01505
Ca4 -0.04564 0.04631 -0.02322
Ca5 0.06521 0.05280 0.03408
Ca6 0.02583 0.07354 0.01050
Sc1 -0.00552 -0.04245 0.00358
Sc2 0.05482 -0.08297 0.08792
Sc3 -0.20482 0.06530 0.03137
Sc4 -0.06801 -0.01879 0.06792
Cr1 -0.09527 0.00106 0.02028
Cr2 -0.10418 -0.00945 -0.01682
Cr3 0.03754 0.02400 -0.01558
Cr4 -0.00186 0.02384 -0.05447
```

A change of one cycle is a polarisation of one electron's charge times that vector over the volume. For the strain xy the phases change by 0.01139, -0.00061, 0.00256 over 4%. Multiplying by the unstrained vectors, dividing by 813.84 Å³ and by the strain, and taking 1 e/Å² as 16.022 C/m² gives 0.038, 0.000, 0.014 C/m² along x, y and z. Here and below a 3×6 matrix has the polarisation along x, y and z as rows and the strains xx, yy, zz, yz, xz and xy as columns. With the atoms held, and averaged over the symmetry, the piezoelectric tensor e in C/m² is:

```
 0.010   0.003   0.008   0.013   0.003   0.038
 0.028  -0.020  -0.004   0.010   0.020   0.000
 0.003   0.000   0.000   0.019  -0.008   0.014
```

Real atoms don't stay put. The strain's forces on them, Λ, shift them by Φ⁻¹Λ, where Φ is the force constants, and the Born charges turn those shifts into a polarisation. The shifts, in Å for a strain of 1, are the following for one atom of each site, along x, y and z:

| Site | xx | yy | zz | yz | xz | xy |
| --- | --- | --- | --- | --- | --- | --- |
| F1 | -0.14 0.53 0.78 | 0.56 0.90 -0.54 | 0.33 -0.69 -0.52 | -0.02 0.11 0.28 | 0.25 -0.32 -0.41 | -0.19 1.09 0.60 |
| F2 | -0.50 -0.09 -0.28 | -0.51 -1.94 1.12 | 0.50 0.41 -0.65 | 0.19 0.50 0.13 | -0.31 0.01 0.14 | -0.24 0.21 -0.12 |
| F3 | -0.40 -0.60 -0.12 | 0.09 -3.11 1.10 | 0.17 0.08 1.78 | -0.56 0.44 -1.06 | -0.53 -0.58 0.06 | -1.60 0.16 -0.38 |
| F4 | 0.72 1.06 -1.23 | 0.04 1.83 -0.51 | 0.10 -0.53 -0.90 | 0.45 -0.31 0.19 | -0.83 0.35 0.21 | 1.40 0.05 -0.06 |
| F5 | 0.33 2.17 -0.31 | 0.01 0.89 -0.77 | -1.00 -1.27 1.06 | 0.35 -0.20 0.37 | -0.02 0.23 -0.37 | 1.19 0.25 0.38 |
| F6 | -0.22 0.23 -0.91 | -0.06 0.76 0.41 | -0.35 1.17 -0.28 | 0.19 0.53 1.16 | -0.83 -0.49 0.56 | 1.96 0.36 -0.43 |
| F7 | 1.54 0.17 -0.03 | 0.55 1.26 -1.15 | 0.36 -0.54 0.14 | 0.07 -0.71 -0.02 | 0.56 0.34 0.69 | -0.65 -0.18 0.54 |
| F8 | -0.56 -0.76 -0.61 | 0.49 0.35 -0.64 | 0.88 0.39 1.35 | 0.15 -0.52 -0.53 | 0.51 0.97 0.41 | -0.78 -0.54 -0.21 |
| F9 | -2.11 0.88 1.00 | -0.42 0.22 1.02 | -1.23 0.64 1.72 | 0.15 0.69 0.07 | -0.51 -0.26 -0.27 | 2.36 -1.23 -0.45 |
| F10 | 0.50 -0.04 0.61 | 0.07 2.25 0.61 | -0.23 0.06 1.16 | 0.03 1.03 0.11 | -0.33 -0.47 0.21 | 3.21 0.18 -0.74 |
| F11 | 0.53 0.29 -0.34 | 0.04 0.17 -1.06 | -0.27 -0.15 -1.36 | 0.23 -1.76 -0.24 | -0.75 0.50 0.40 | 0.27 -0.09 0.18 |
| F12 | -0.05 -0.74 0.12 | -0.12 -0.52 0.24 | 0.25 -0.18 -0.94 | 0.24 -1.20 -0.64 | -0.03 0.23 -0.22 | -0.69 -0.34 0.07 |
| F13 | -0.85 -1.10 0.46 | 0.03 1.80 -0.93 | 2.88 0.31 0.52 | 0.43 -0.07 0.52 | 1.31 0.91 0.15 | -0.58 -1.05 1.02 |
| F14 | 0.61 -0.85 0.80 | 0.12 -0.46 1.09 | 0.25 0.22 -0.92 | 0.12 -0.04 0.56 | -0.39 0.29 0.21 | -0.27 0.14 -0.02 |
| F15 | -0.32 -0.13 0.01 | -0.24 -2.10 -0.71 | 0.44 -0.88 -0.60 | 0.18 -0.96 -1.09 | -0.69 0.49 0.24 | -0.47 0.10 0.34 |
| F16 | 1.01 1.12 -0.10 | -1.29 -2.13 -0.46 | -1.32 -2.04 3.43 | 0.15 0.08 -1.12 | 0.62 -0.31 0.10 | 0.09 0.73 -0.12 |
| F17 | -0.21 -1.30 -0.09 | -0.14 -1.71 -0.31 | -0.63 -0.60 0.07 | 0.20 0.59 -1.11 | -0.05 0.03 -0.05 | -1.13 0.01 -0.06 |
| F18 | 0.25 -0.10 0.27 | 1.78 -1.05 -1.11 | 1.11 0.13 -2.19 | 0.45 -0.89 0.39 | 0.56 0.22 0.78 | -1.71 0.11 -0.45 |
| F19 | 0.77 0.30 0.18 | 0.08 1.48 -0.18 | 0.27 0.84 1.53 | 0.33 -0.56 -1.15 | 0.55 0.98 -0.08 | -0.47 -0.78 0.56 |
| F20 | 0.70 -1.19 0.28 | -0.17 -0.53 -0.49 | -0.24 0.56 -0.15 | -0.06 0.82 -0.85 | 0.12 -0.57 0.02 | -0.65 -0.01 0.27 |
| F21 | -1.30 -0.77 -1.22 | 0.30 0.16 0.77 | 0.21 0.87 -0.80 | 0.13 -0.37 0.13 | -0.65 0.36 -0.59 | -0.48 -0.89 -0.08 |
| F22 | -1.55 -0.73 0.17 | 0.10 -1.97 -0.11 | -0.06 0.17 -1.07 | -0.10 0.64 -0.71 | -0.32 -0.66 -0.61 | -0.85 0.02 -0.16 |
| F23 | 1.12 -0.34 0.81 | -1.02 -0.04 -0.27 | -0.62 -1.18 2.33 | 0.08 -0.32 -0.78 | 0.94 -1.30 1.26 | 0.11 0.29 -0.36 |
| F24 | 0.29 -1.08 1.06 | 0.28 0.26 0.00 | -0.08 0.21 -0.15 | 0.14 1.14 -0.05 | 0.95 -0.41 0.11 | 0.20 0.10 -0.36 |
| F25 | 1.30 0.42 1.46 | 1.10 1.49 0.98 | 1.11 0.35 3.12 | -1.03 1.48 0.38 | 0.92 -0.66 -0.09 | 2.21 0.59 -0.28 |
| F26 | -1.73 0.72 0.27 | 0.37 0.20 0.15 | 0.26 0.54 0.02 | 0.05 0.30 0.50 | 0.99 -0.64 -1.09 | 0.47 -0.03 -0.08 |
| F27 | 1.57 1.31 -0.78 | -0.28 2.03 -1.35 | 0.25 0.06 0.30 | 0.50 -1.11 0.80 | -0.54 0.81 0.55 | 1.61 -0.11 0.38 |
| F28 | -0.47 0.30 -0.45 | 1.55 -0.15 0.61 | -0.58 0.18 2.03 | -0.02 0.32 -0.22 | -0.16 0.35 -1.28 | -0.05 0.10 -0.44 |
| F29 | 1.13 0.99 -0.42 | 0.37 1.60 -0.66 | 0.55 0.51 0.38 | -0.83 0.11 1.48 | 0.66 0.02 0.49 | 2.36 0.55 0.02 |
| F30 | -0.74 1.49 -0.58 | -0.10 2.12 -1.15 | 0.35 -0.62 -1.95 | 0.40 -1.53 0.66 | -0.64 0.03 -0.54 | 1.45 -0.14 0.80 |
| F31 | -0.97 0.45 -0.34 | -0.40 -0.82 1.00 | -0.87 0.35 0.56 | -0.62 0.96 0.16 | -0.06 -0.45 -0.12 | 1.35 0.10 0.36 |
| F32 | 0.29 0.29 -0.44 | -0.70 1.31 -0.55 | 0.52 1.14 -0.36 | 0.32 -0.73 1.52 | -0.51 0.23 -0.20 | 1.87 -0.83 0.16 |
| F33 | -0.25 -0.52 0.46 | 0.23 0.48 0.36 | -0.64 0.47 -2.22 | -0.23 0.65 0.42 | -0.22 0.02 -0.29 | 0.66 0.54 0.10 |
| F34 | 0.22 0.08 0.48 | -0.49 -3.20 -0.76 | 0.19 -0.39 -1.97 | -0.17 0.44 -0.38 | -0.46 -0.47 0.35 | 0.00 0.10 -0.06 |
| F35 | -0.60 -0.01 0.61 | 0.23 -0.47 -0.16 | -0.80 -0.55 0.92 | 0.45 -0.37 -0.68 | 0.76 0.10 -0.23 | -0.68 -0.04 0.19 |
| F36 | 0.50 0.60 -0.01 | -0.15 -0.60 -0.74 | 0.65 -0.56 -0.36 | 0.49 -1.17 -0.01 | -0.38 0.50 -0.13 | 0.40 -0.13 0.41 |
| S1 | -1.44 -0.45 0.75 | 0.25 -0.50 1.37 | -0.63 0.60 -0.11 | -0.46 -1.42 1.00 | 0.91 0.80 -0.64 | -1.94 0.04 -0.21 |
| S2 | -1.41 -0.39 -1.23 | -0.43 0.23 0.95 | -0.66 -0.08 -1.91 | -0.27 1.93 1.88 | -0.84 -0.74 -0.81 | -1.58 0.01 -0.24 |
| S3 | 1.05 0.60 0.43 | -0.07 -1.82 0.97 | -0.53 0.23 0.99 | -0.50 -0.88 -0.82 | 1.08 1.26 0.06 | -3.07 -0.30 -0.39 |
| S4 | 0.87 0.29 -0.64 | -0.53 -0.35 1.10 | -0.84 -0.21 -2.92 | -0.27 1.80 0.69 | -1.12 -1.23 -0.61 | -2.49 0.15 -0.31 |
| S5 | -0.76 -0.60 -1.13 | -0.40 -0.33 1.49 | -0.36 0.29 -0.97 | -0.90 -0.07 -0.89 | 0.46 -0.27 -0.07 | -3.37 0.47 -0.19 |
| S6 | -0.91 -1.05 0.43 | -0.64 -1.12 1.11 | -0.28 -0.20 -0.70 | -0.56 1.93 -0.79 | -0.68 -0.26 0.14 | -3.15 -0.10 -0.40 |
| Ca1 | 1.35 -0.91 0.87 | -0.54 2.17 -1.33 | -0.16 0.03 1.07 | 0.12 0.03 -0.90 | 0.97 -0.30 0.66 | -0.53 0.40 -0.11 |
| Ca2 | -0.13 -0.25 0.21 | 0.64 0.54 1.10 | 0.10 0.00 -1.54 | 0.01 0.46 0.38 | -0.32 0.18 0.11 | 0.23 0.62 0.51 |
| Ca3 | -0.78 -0.10 0.11 | 0.94 -0.07 0.86 | -0.38 0.97 -0.34 | -0.38 0.82 0.15 | -0.03 -0.38 -0.44 | -0.21 0.10 -0.08 |
| Ca4 | 0.41 0.47 0.12 | -0.38 -2.00 -0.44 | 0.16 -0.53 -0.46 | 0.23 -0.04 -0.56 | -0.44 0.18 0.13 | -0.09 0.07 0.10 |
| Ca5 | -0.40 -0.51 0.61 | -1.24 0.72 0.91 | -0.68 0.08 0.20 | -0.18 -0.21 0.15 | 0.08 0.21 -0.31 | -0.45 -0.82 -0.28 |
| Ca6 | 0.32 -0.72 -0.49 | -0.06 -0.60 -0.92 | 0.39 0.16 0.51 | 0.28 -1.73 -0.85 | -0.39 0.83 0.39 | -0.28 -0.77 0.00 |
| Sc1 | 0.51 -0.38 0.24 | 0.36 1.55 -0.01 | 0.56 0.40 -0.88 | -0.42 0.60 1.02 | 0.95 -0.42 -0.06 | 1.39 0.26 0.03 |
| Sc2 | -0.21 -0.43 -0.84 | 0.19 -0.89 1.12 | 0.29 0.74 -0.88 | 0.01 -0.04 0.82 | -0.65 -0.10 0.40 | -0.36 0.21 -0.64 |
| Sc3 | 0.32 0.96 -0.69 | 0.04 -0.07 -0.90 | -0.32 -1.41 1.94 | 0.03 -0.20 -0.32 | -0.11 -0.41 -0.06 | 0.85 0.53 0.06 |
| Sc4 | 0.23 0.07 0.52 | -0.14 -0.14 -0.59 | 0.00 -0.50 0.51 | 0.17 -0.84 -1.22 | 0.26 0.11 0.29 | -0.24 0.12 0.27 |
| Cr1 | 0.06 0.35 -0.17 | 0.06 0.95 0.47 | -0.19 0.32 1.28 | -0.43 0.96 0.76 | 0.06 -0.42 0.21 | 2.40 0.09 -0.30 |
| Cr2 | 0.46 0.95 -0.65 | -0.18 0.95 -0.84 | 0.23 -0.65 0.01 | 0.46 -0.98 0.75 | -0.57 0.56 -0.09 | 1.53 -0.19 0.31 |
| Cr3 | -0.27 -0.83 0.06 | -0.06 -1.40 -0.04 | -0.12 0.36 -0.46 | -0.10 0.83 -0.68 | -0.25 -0.56 -0.01 | -0.71 0.04 -0.12 |
| Cr4 | 0.31 -0.11 -0.09 | -0.13 1.45 -1.23 | 0.70 -0.07 -0.37 | 0.32 -0.97 0.21 | 0.13 0.60 0.35 | 0.38 -0.35 0.46 |

They add this to e, in C/m²:

```
 0.100  -0.057  -0.033  -0.046  -0.027  -0.016
-0.075   0.134  -0.002  -0.056  -0.014   0.020
-0.057  -0.013  -0.045  -0.006   0.083  -0.042
```

So the whole tensor is:

```
 0.110  -0.054  -0.024  -0.033  -0.024   0.022
-0.047   0.114  -0.006  -0.046   0.006   0.021
-0.054  -0.013  -0.045   0.014   0.075  -0.027
```

Its largest entry has a size of 0.11 ± 0.01 C/m². None of the tests changes it in these digits.

The same shifts lower the elastic constants by ΛᵀΦ⁻¹Λ/V, from a mean of 186.1 GPa for C₁₁, C₂₂ and C₃₃ with the atoms held to 92.2. At zero field, in GPa, they are:

```
109.1   46.3   41.4   -2.8   -0.8   -2.2
 46.3   74.3   43.3    1.9    1.0    1.2
 41.4   43.3   93.0    4.9   -2.7   -2.5
 -2.8    1.9    4.9   24.8   -2.5    0.0
 -0.8    1.0   -2.7   -2.5   26.0   -1.5
 -2.2    1.2   -2.5    0.0   -1.5   22.7
```

The response to a stress is d = e C⁻¹, in pC/N:

```
 1.81  -1.72  -0.21  -1.03  -0.86   1.13
-1.45   2.84  -0.62  -2.14  -0.17   0.54
-0.45   0.31  -0.41   0.85   2.83  -1.11
```

Over all directions, the largest longitudinal coefficient, the charge on two faces for a force across them, is 3.1 ± 0.1 pC/N, along (-0.06, 0.98, -0.19). Worked out again, it changes by 0.03 with every frequency raised by 0.10%, as the tests moved the first frozen mode, with its noise added in quadrature. The strained cells' mesh, cutoff and step weren't tested, and aren't in these error bars. In Kelvin's form, which doubles the shear constants, the lowest eigenvalue of the elastic constants is 33.8 GPa.

The log of the vibrations tells of the spins and the U.

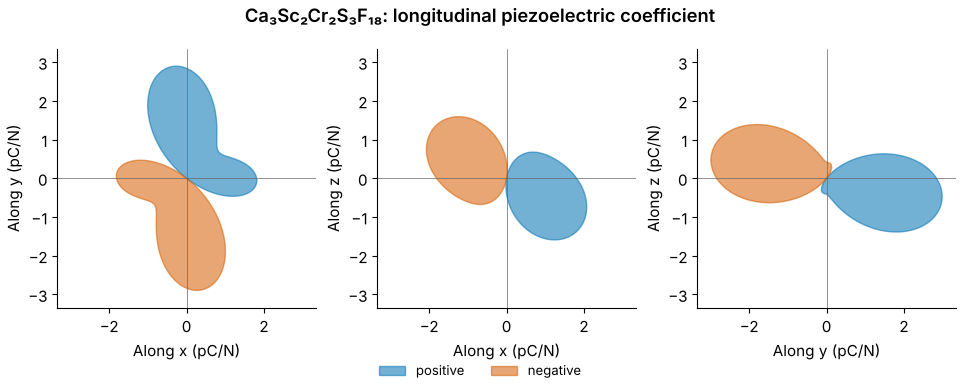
The longitudinal piezoelectric coefficient of polymorph F1 of Ca3Sc2Cr2S3F18 in the three Cartesian planes. The distance from the centre is its size along that direction, and the colour its sign. A plane that looks empty has almost none.

## Polarisation

The point group 1 is polar. A polarisation has a meaning only against a non-polar reference, and the nearest centrosymmetric arrangement that was found in this cell needs an atom to move by 2.36 Å, so none is given.

## Second harmonics

The second-harmonic coefficients weren't calculated, since third-order perturbation theory was used only without spin.

The error bars are numerical, and rounded up. They leave out the functional's own error, which is usually the larger, and all effects of temperature.

```
Our DFT code, r²SCAN+rVV10+U with spin, the stress and forces of a strained cell: 56 atoms (P1 at rest), 4×3×3 k-points, 500 eV, 45 s (median of 12 runs) on one NVIDIA GB200 GPU
```

## Limits

All values are at 0 K, for a single domain.
